# The search for the structures of SrVPo3

The nominal charges in SrVPo3 are Sr +2, V +4 and Po -2. A search relaxed 10905 starts, in cells of up to 60 atoms, and found 852 distinct states, numbered from the lowest. These energies come from the open learned potential PET-MAD (pet-mad-s v1.6.0), an open potential that learned r²SCAN, not from DFT, and are for static structures at zero pressure. They are in meV per atom above the lowest state. A structure is given by its space group, its conventional cell in Å and degrees, and one atom of each site, with its Wyckoff position and fractional coordinates. Wave vectors and meshes refer to the primitive cell that was calculated, which isn't always the one printed. An atom's neighbours are those within 1.2 times the distance of its nearest, with each distance scaled by the two atoms' covalent radii, and any within the sum of those radii.

## The course of the search

Of the states, 2 lie within 5 meV/atom of the lowest, 3 within 10, 9 within 25, 177 within 50 and 470 within 100. After the first search, 3 more lineages each began from starts of their own, and then all were merged. Before the merger the first search ended at 0.0 meV/atom, and the others at 0.0, +0.9 and +31.8. Of the single starts from known types or random cells, 4 relaxed straight to the lowest state, or were merged with one that did; a search can also get there by changing other states. Within 50 meV/atom of it, starts reached 177 states, 65 of them only once and 12 twice. By the Chao1 estimate about 160 more in that range were missed.

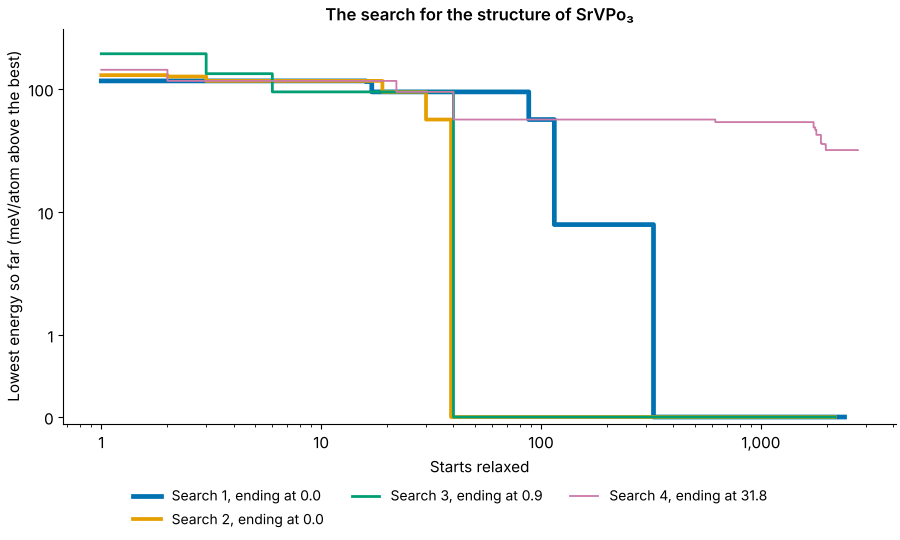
The lowest energy against the number of starts in 4 independent searches, which ended at 0.0, 0.0, 0.9 and 31.8 meV/atom above the lowest state. The curves use each state's final energy, so a curve can fall below the end that its search recorded. They were then merged, and 1,320 more starts, not shown, found nothing lower. The energy axis is linear up to 1 meV/atom and logarithmic above.

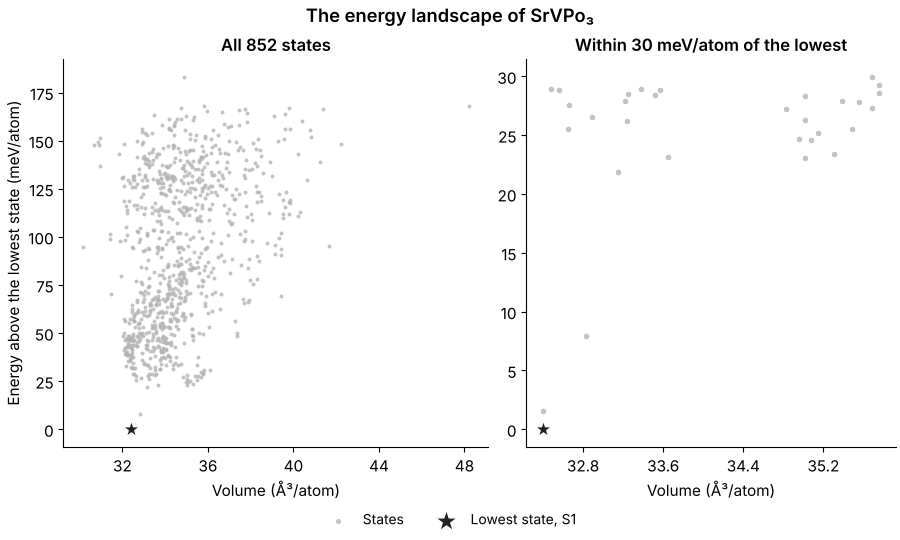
The energy and volume of the 852 states that the search relaxed fully, of which 31 lie within 30 meV/atom of the lowest. The lowest, S1, has space group P1 and 32.40 Å³/atom. Only the lower starts were followed to the end, so high states are under-counted.

## The low-lying structures

S1, with 20 atoms in the cell that was calculated:
P1; a 6.653, b 6.934, c 14.340, α 83.3, β 80.5, γ 90.0
Sr 0.047 0.779 0.377
Sr 0.460 0.721 0.622
Sr 0.955 0.220 0.625
Sr 0.543 0.278 0.378
V 0.688 0.125 0.995
V 0.311 0.875 0.003
V 0.688 0.626 0.997
V 0.310 0.374 0.002
Po 0.112 0.651 0.892
Po 0.371 0.590 0.142
Po 0.887 0.349 0.107
Po 0.627 0.411 0.857
Po 0.890 0.849 0.106
Po 0.626 0.908 0.857
Po 0.108 0.151 0.893
Po 0.373 0.093 0.142
Po 0.963 0.723 0.617
Po 0.546 0.778 0.382
Po 0.039 0.277 0.385
Po 0.456 0.222 0.619
Sr has 5 Po at 3.32–3.47 Å; V has 6 Po at 2.70–2.96 Å.
Volume 32.40 Å³/atom. Energy 0.0 meV/atom.
By those neighbours, the Sr polyhedra share corners and edges with one another and form sheets; the V polyhedra share edges with one another and form sheets. All the bonds between cations and anions together form sheets.

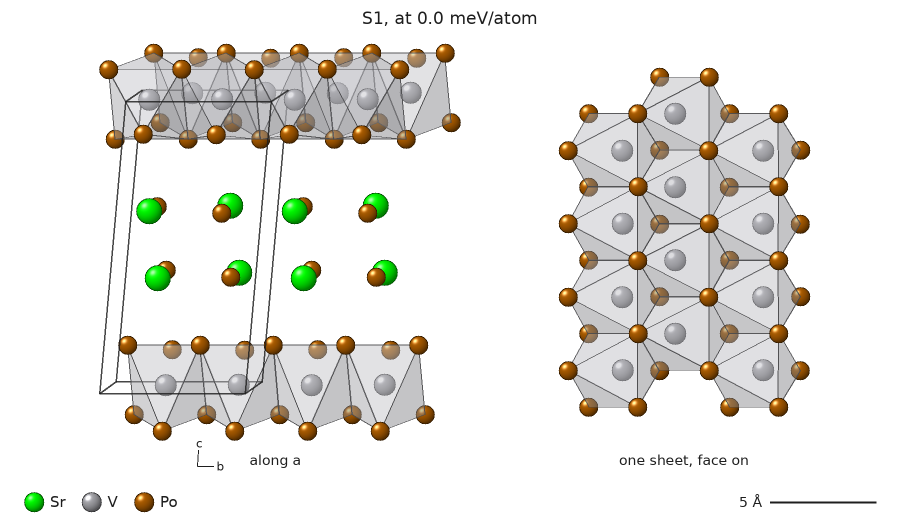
S1, at 0.0 meV/atom, seen along a (left) and as one sheet, face on (right), with its conventional cell outlined. Polyhedra are drawn round V, and the bonds of Sr are left out.

S2, with 20 atoms in the cell that was calculated:
P1; a 6.652, b 6.936, c 14.187, α 97.2, β 93.7, γ 90.0
Sr 0.019 0.109 0.124
Sr 0.987 0.546 0.876
Sr 0.520 0.609 0.125
Sr 0.488 0.047 0.878
V 0.944 0.705 0.498
V 0.570 0.956 0.504
V 0.942 0.202 0.497
V 0.569 0.454 0.503
Po 0.697 0.739 0.643
Po 0.195 0.482 0.609
Po 0.199 0.981 0.607
Po 0.989 0.047 0.882
Po 0.313 0.177 0.395
Po 0.815 0.418 0.358
Po 0.699 0.242 0.643
Po 0.021 0.607 0.116
Po 0.316 0.676 0.393
Po 0.813 0.916 0.358
Po 0.519 0.108 0.119
Po 0.487 0.548 0.884
Sr has 5 Po at 3.32–3.47 Å; V has 6 Po at 2.70–2.97 Å.
Volume 32.40 Å³/atom. Energy +1.6 meV/atom.
By those neighbours, the Sr polyhedra share corners and edges with one another and form sheets; the V polyhedra share edges with one another and form sheets. All the bonds between cations and anions together form sheets.

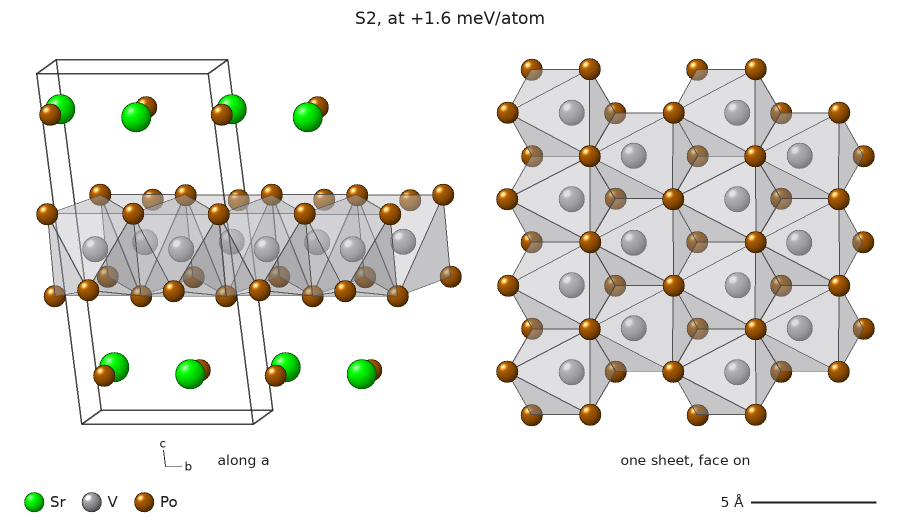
S2, at +1.6 meV/atom, seen along a (left) and as one sheet, face on (right), with its conventional cell outlined. Polyhedra are drawn round V, and the bonds of Sr are left out.

S3, with 20 atoms in the cell that was calculated:
P1; a 6.656, b 6.908, c 14.316, α 89.9, β 86.1, γ 90.0
Sr 0.018 0.000 0.884
Sr 0.984 0.501 0.123
Sr 0.517 0.500 0.881
Sr 0.483 0.000 0.125
V 0.937 0.251 0.500
V 0.563 0.000 0.495
V 0.937 0.749 0.500
V 0.560 0.500 0.493
Po 0.693 0.251 0.357
Po 0.192 0.500 0.391
Po 0.195 0.000 0.393
Po 0.984 0.000 0.122
Po 0.307 0.749 0.605
Po 0.803 0.500 0.636
Po 0.693 0.750 0.357
Po 0.018 0.500 0.887
Po 0.307 0.250 0.605
Po 0.810 0.000 0.637
Po 0.515 0.000 0.889
Po 0.483 0.500 0.119
Sr has 5 or 6 Po at 3.32–3.89 Å; V has 6 Po at 2.69–2.97 Å.
Volume 32.83 Å³/atom. Energy +7.9 meV/atom.
By those neighbours, the Sr polyhedra share corners and edges with one another and form sheets; the V polyhedra share edges with one another and form sheets. All the bonds between cations and anions together form sheets.

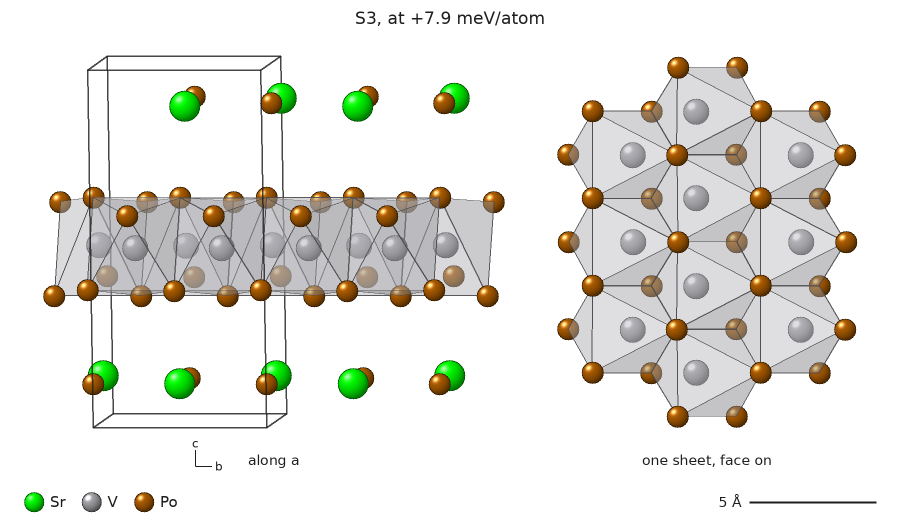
S3, at +7.9 meV/atom, seen along a (left) and as one sheet, face on (right), with its conventional cell outlined. Polyhedra are drawn round V, and the bonds of Sr are left out.

S4, with 40 atoms in the cell that was calculated:
P1; a 6.669, b 6.993, c 28.544, α 86.1, β 86.7, γ 89.6
Sr 0.972 0.505 0.562
Sr 0.001 0.649 0.937
Sr 0.475 0.998 0.565
Sr 0.498 0.151 0.936
Sr 0.970 0.116 0.054
Sr 0.007 0.043 0.441
Sr 0.473 0.616 0.054
Sr 0.497 0.529 0.445
V 0.044 0.451 0.748
V 0.417 0.201 0.751
V 0.042 0.952 0.748
V 0.418 0.699 0.751
V 0.089 0.898 0.244
V 0.585 0.827 0.247
V 0.287 0.553 0.257
V 0.436 0.143 0.261
Po 0.291 0.433 0.819
Po 0.793 0.687 0.802
Po 0.790 0.186 0.801
Po 0.997 0.149 0.936
Po 0.667 0.965 0.696
Po 0.169 0.721 0.679
Po 0.292 0.931 0.819
Po 0.975 0.007 0.560
Po 0.670 0.466 0.697
Po 0.169 0.219 0.679
Po 0.471 0.499 0.563
Po 0.503 0.652 0.937
Po 0.311 0.834 0.323
Po 0.804 0.072 0.303
Po 0.886 0.581 0.291
Po 0.996 0.544 0.443
Po 0.653 0.435 0.213
Po 0.173 0.270 0.198
Po 0.328 0.329 0.338
Po 0.973 0.613 0.057
Po 0.813 0.947 0.172
Po 0.314 0.771 0.173
Po 0.469 0.119 0.054
Po 0.507 0.025 0.447
Sr has 5 or 6 Po at 3.32–3.99 Å (uncounted ones from 4.05); V has 5 or 6 Po at 2.65–2.99 Å; V–V contacts of 2.46–2.76 Å; Po–Po contacts of 3.03 Å.
Volume 33.15 Å³/atom. Energy +21.9 meV/atom.
By those neighbours, the Sr polyhedra share corners, edges and faces with one another and form sheets; the V polyhedra share corners, edges and faces with one another and form sheets. All the bonds between cations and anions together form sheets.

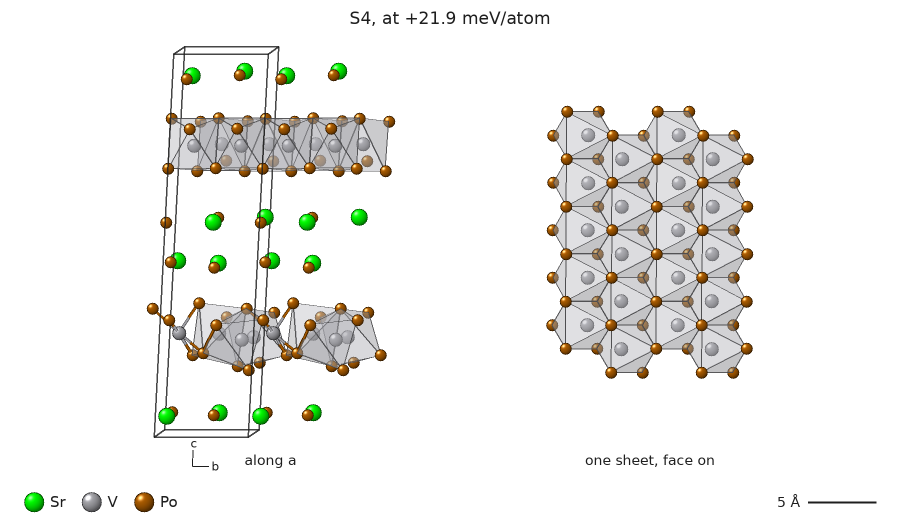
S4, at +21.9 meV/atom, seen along a (left) and as one sheet, face on (right), with its conventional cell outlined. Polyhedra are drawn round V where four to nine neighbours enclose it, and the bonds of Sr are left out.

S5, with 20 atoms in the cell that was calculated:
P1; a 6.685, b 6.798, c 15.507, α 89.7, β 83.6, γ 89.9
Sr 0.711 0.305 0.909
Sr 0.213 0.830 0.899
Sr 0.155 0.331 0.129
Sr 0.653 0.807 0.138
V 0.299 0.937 0.566
V 0.573 0.706 0.471
V 0.801 0.934 0.565
V 0.072 0.709 0.473
Po 0.791 0.544 0.595
Po 0.516 0.052 0.698
Po 0.015 0.054 0.698
Po 0.708 0.803 0.918
Po 0.356 0.591 0.340
Po 0.581 0.097 0.441
Po 0.292 0.547 0.596
Po 0.157 0.832 0.119
Po 0.857 0.590 0.340
Po 0.082 0.099 0.441
Po 0.655 0.304 0.128
Po 0.210 0.333 0.911
Sr has 5 or 7 Po at 3.34–3.84 Å; V has 5 Po at 2.69–2.77 Å; V–V contacts of 2.67–2.72 Å.
Volume 35.01 Å³/atom. Energy +23.0 meV/atom.
By those neighbours, the Sr polyhedra share corners and edges with one another and form sheets; the V polyhedra share edges with one another and form chains. All the bonds between cations and anions together form a three-dimensional network.

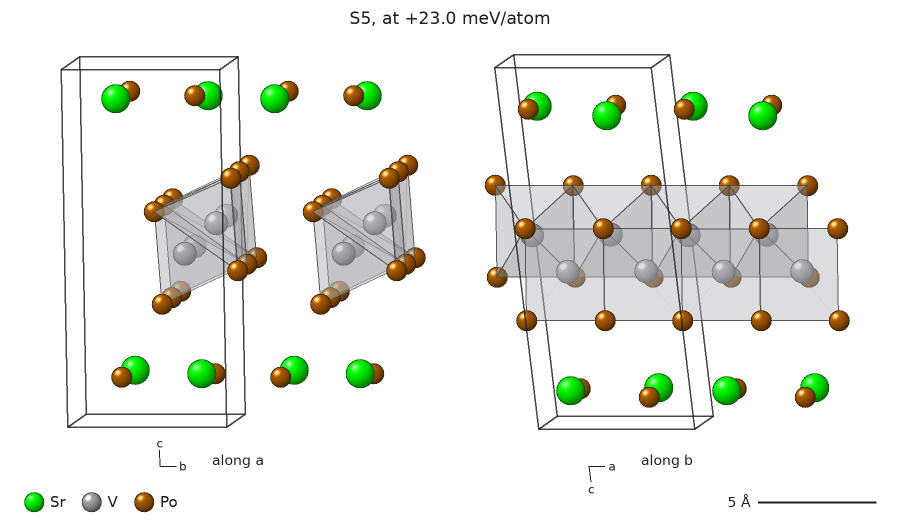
S5, at +23.0 meV/atom, seen along a (left) and along b (right), with its conventional cell outlined. Polyhedra are drawn round V, and the bonds of Sr are left out.

S6, with 40 atoms in the cell that was calculated:
P1; a 6.749, b 13.775, c 14.722, α 98.5, β 95.9, γ 90.9
Sr 0.467 0.610 0.628
Sr 0.413 0.822 0.386
Sr 0.966 0.861 0.616
Sr 0.913 0.574 0.388
Sr 0.466 0.109 0.622
Sr 0.412 0.326 0.396
Sr 0.968 0.364 0.632
Sr 0.916 0.076 0.393
V 0.745 0.460 0.998
V 0.953 0.659 0.974
V 0.571 0.787 0.990
V 0.948 0.903 0.990
V 0.592 0.027 0.003
V 0.968 0.139 0.003
V 0.587 0.271 0.023
V 0.908 0.338 0.073
Po 0.138 0.513 0.069
Po 0.725 0.915 0.135
Po 0.698 0.654 0.101
Po 0.412 0.575 0.392
Po 0.794 0.765 0.848
Po 0.303 0.891 0.887
Po 0.214 0.787 0.094
Po 0.467 0.860 0.620
Po 0.821 0.514 0.834
Po 0.304 0.653 0.873
Po 0.966 0.613 0.616
Po 0.913 0.824 0.382
Po 0.233 0.032 0.105
Po 0.645 0.433 0.173
Po 0.756 0.165 0.150
Po 0.416 0.073 0.387
Po 0.850 0.273 0.888
Po 0.373 0.406 0.918
Po 0.262 0.268 0.140
Po 0.465 0.358 0.631
Po 0.810 0.014 0.857
Po 0.326 0.137 0.899
Po 0.968 0.112 0.627
Po 0.914 0.326 0.402
Sr has 5 to 7 Po at 3.30–4.03 Å (uncounted ones from 4.06); V has 5 or 6 Po at 2.66–3.02 Å; V–V contacts of 2.34–2.88 Å; Po–Po contacts of 3.08–3.22 Å.
Volume 33.64 Å³/atom. Energy +23.2 meV/atom.
By those neighbours, the Sr polyhedra share corners and edges with one another and form sheets; the V polyhedra share corners, edges and faces with one another and form sheets. All the bonds between cations and anions together form a three-dimensional network.

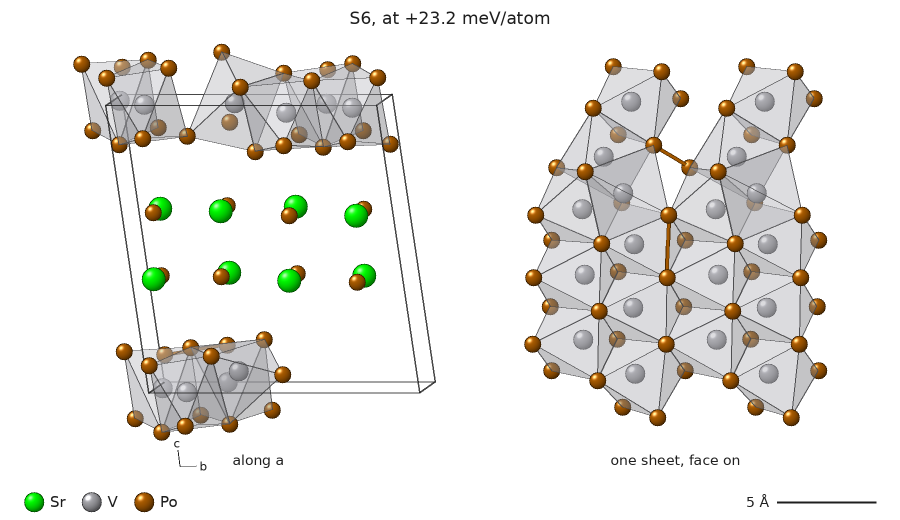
S6, at +23.2 meV/atom, seen along a (left) and as one sheet, face on (right), with its conventional cell outlined. Polyhedra are drawn round V, and the bonds of Sr are left out.

S7, with 20 atoms in the cell that was calculated:
P1; a 6.677, b 6.800, c 15.955, α 78.0, β 85.1, γ 89.7
Sr 0.676 0.953 0.111
Sr 0.219 0.066 0.882
Sr 0.177 0.442 0.113
Sr 0.720 0.552 0.885
V 0.275 0.337 0.548
V 0.546 0.154 0.455
V 0.774 0.336 0.547
V 0.043 0.152 0.454
Po 0.771 0.932 0.577
Po 0.499 0.387 0.680
Po 0.999 0.392 0.678
Po 0.716 0.046 0.896
Po 0.323 0.114 0.321
Po 0.548 0.558 0.425
Po 0.272 0.932 0.576
Po 0.177 0.948 0.101
Po 0.822 0.092 0.324
Po 0.048 0.557 0.425
Po 0.679 0.459 0.101
Po 0.218 0.561 0.894
Sr has 6 or 7 Po at 3.34–3.99 Å (uncounted ones from 4.07); V has 5 Po at 2.69–2.77 Å; V–V contacts of 2.68–2.74 Å.
Volume 35.30 Å³/atom. Energy +23.4 meV/atom.
By those neighbours, the Sr polyhedra share corners, edges and faces with one another and form sheets; the V polyhedra share edges with one another and form chains. All the bonds between cations and anions together form a three-dimensional network.

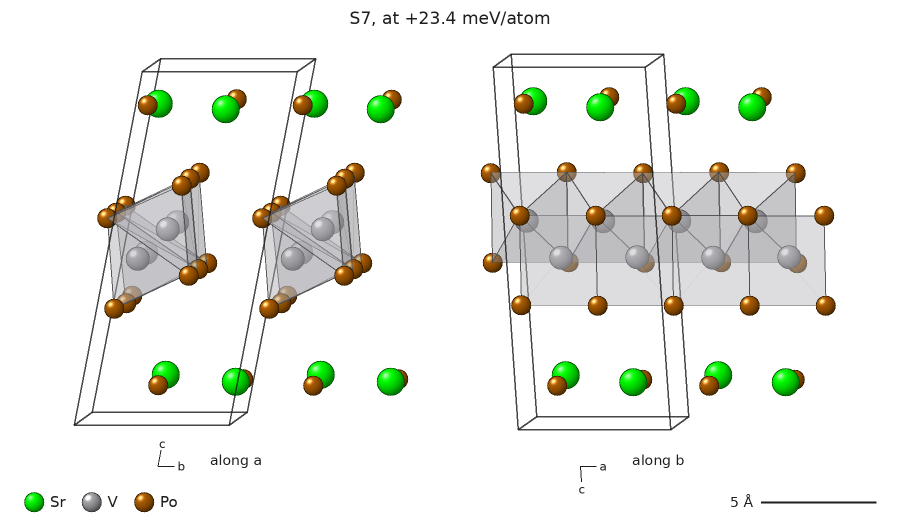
S7, at +23.4 meV/atom, seen along a (left) and along b (right), with its conventional cell outlined. Polyhedra are drawn round V, and the bonds of Sr are left out.

S8, with 60 atoms in the cell that was calculated:
P1; a 6.688, b 15.732, c 20.418, α 100.4, β 90.1, γ 95.1
Sr 0.307 0.103 0.680
Sr 0.762 0.879 0.983
Sr 0.809 0.102 0.843
Sr 0.260 0.872 0.810
Sr 0.308 0.109 0.347
Sr 0.760 0.876 0.649
Sr 0.809 0.104 0.511
Sr 0.260 0.873 0.477
Sr 0.310 0.107 0.013
Sr 0.763 0.880 0.316
Sr 0.810 0.105 0.177
Sr 0.261 0.875 0.144
V 0.708 0.541 0.966
V 0.438 0.447 0.876
V 0.208 0.540 0.965
V 0.938 0.446 0.875
V 0.702 0.536 0.631
V 0.430 0.444 0.541
V 0.202 0.535 0.631
V 0.932 0.444 0.540
V 0.719 0.543 0.298
V 0.447 0.449 0.208
V 0.219 0.541 0.296
V 0.949 0.448 0.206
Po 0.210 0.571 0.840
Po 0.478 0.667 0.690
Po 0.977 0.667 0.691
Po 0.266 0.891 0.980
Po 0.656 0.314 0.819
Po 0.426 0.411 0.666
Po 0.711 0.571 0.841
Po 0.808 0.100 0.677
Po 0.156 0.316 0.816
Po 0.924 0.410 0.665
Po 0.307 0.090 0.844
Po 0.763 0.880 0.817
Po 0.205 0.570 0.507
Po 0.494 0.674 0.355
Po 0.995 0.673 0.357
Po 0.263 0.886 0.645
Po 0.652 0.313 0.482
Po 0.445 0.419 0.333
Po 0.705 0.569 0.507
Po 0.808 0.102 0.343
Po 0.152 0.315 0.478
Po 0.944 0.416 0.331
Po 0.306 0.090 0.512
Po 0.763 0.883 0.484
Po 0.224 0.574 0.171
Po 0.484 0.673 0.023
Po 0.984 0.672 0.025
Po 0.265 0.893 0.313
Po 0.668 0.316 0.151
Po 0.432 0.417 0.002
Po 0.724 0.574 0.173
Po 0.810 0.102 0.010
Po 0.169 0.318 0.147
Po 0.931 0.417 0.001
Po 0.308 0.093 0.178
Po 0.763 0.884 0.151
Sr has 5 to 7 Po at 3.33–4.00 Å (uncounted ones from 4.03); V has 5 Po at 2.68–2.78 Å; V–V contacts of 2.68–2.73 Å.
Volume 35.08 Å³/atom. Energy +24.6 meV/atom.
By those neighbours, the Sr polyhedra share corners, edges and faces with one another and form sheets; the V polyhedra share edges with one another and form chains. All the bonds between cations and anions together form a three-dimensional network.

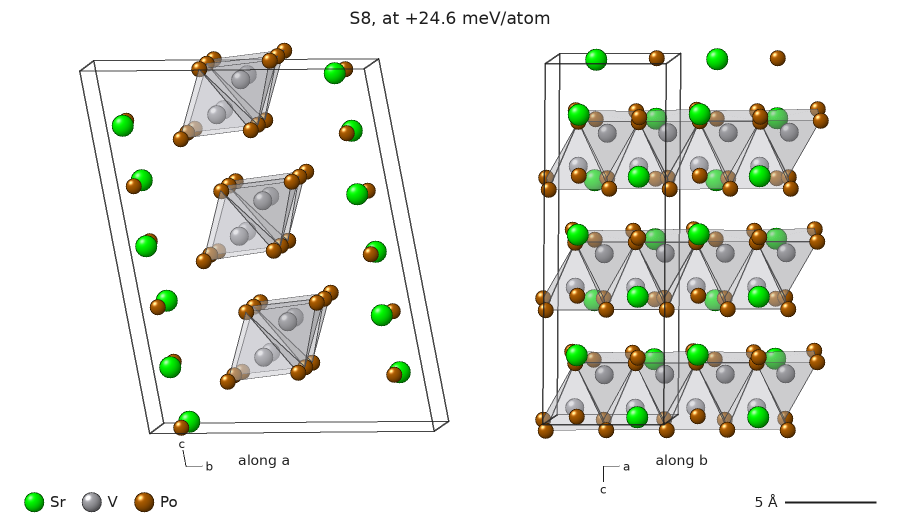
S8, at +24.6 meV/atom, seen along a (left) and along b (right), with its conventional cell outlined. Polyhedra are drawn round V, and the bonds of Sr are left out.

S9, with 20 atoms in the cell that was calculated:
P1; a 6.693, b 6.798, c 15.830, α 102.3, β 96.3, γ 90.2
Sr 0.352 0.047 0.114
Sr 0.791 0.932 0.882
Sr 0.853 0.563 0.116
Sr 0.293 0.447 0.884
V 0.709 0.653 0.545
V 0.439 0.839 0.452
V 0.208 0.655 0.544
V 0.940 0.841 0.451
Po 0.223 0.060 0.576
Po 0.494 0.599 0.677
Po 0.995 0.597 0.676
Po 0.294 0.954 0.895
Po 0.654 0.898 0.320
Po 0.426 0.435 0.419
Po 0.723 0.058 0.576
Po 0.848 0.058 0.103
Po 0.155 0.895 0.319
Po 0.925 0.436 0.419
Po 0.349 0.541 0.102
Po 0.795 0.438 0.894
Sr has 7 Po at 3.35–4.01 Å; V has 5 Po at 2.69–2.78 Å; V–V contacts of 2.69–2.75 Å.
Volume 34.96 Å³/atom. Energy +24.7 meV/atom.
By those neighbours, the Sr polyhedra share corners, edges and faces with one another and form sheets; the V polyhedra share edges with one another and form chains. All the bonds between cations and anions together form a three-dimensional network.

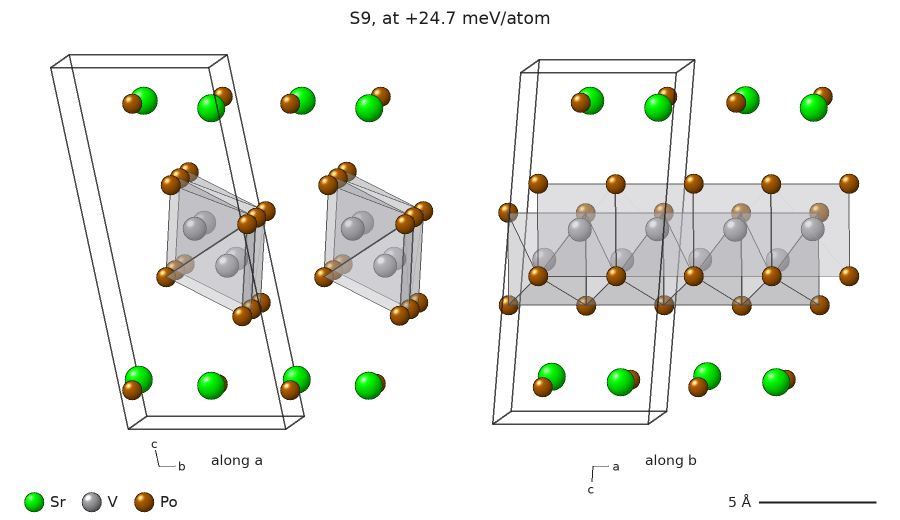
S9, at +24.7 meV/atom, seen along a (left) and along b (right), with its conventional cell outlined. Polyhedra are drawn round V, and the bonds of Sr are left out.

S10, with 40 atoms in the cell that was calculated:
P1; a 6.677, b 6.804, c 31.119, α 91.3, β 95.9, γ 90.3
Sr 0.608 0.024 0.950
Sr 0.170 0.532 0.561
Sr 0.103 0.534 0.944
Sr 0.672 0.048 0.562
Sr 0.619 0.526 0.450
Sr 0.163 0.028 0.061
Sr 0.119 0.034 0.444
Sr 0.662 0.543 0.060
V 0.282 0.389 0.730
V 0.558 0.626 0.776
V 0.781 0.390 0.730
V 0.056 0.627 0.777
V 0.283 0.870 0.231
V 0.561 0.107 0.277
V 0.781 0.874 0.232
V 0.062 0.110 0.278
Po 0.777 0.775 0.714
Po 0.501 0.258 0.665
Po 0.999 0.267 0.664
Po 0.667 0.550 0.559
Po 0.336 0.756 0.842
Po 0.559 0.239 0.792
Po 0.277 0.778 0.715
Po 0.110 0.034 0.951
Po 0.837 0.757 0.842
Po 0.060 0.237 0.792
Po 0.607 0.521 0.951
Po 0.169 0.031 0.553
Po 0.784 0.260 0.216
Po 0.504 0.735 0.167
Po 0.001 0.753 0.165
Po 0.662 0.045 0.059
Po 0.339 0.245 0.342
Po 0.561 0.721 0.293
Po 0.283 0.258 0.215
Po 0.119 0.535 0.451
Po 0.839 0.233 0.343
Po 0.061 0.721 0.293
Po 0.623 0.024 0.453
Po 0.159 0.528 0.054
Sr has 5 to 7 Po at 3.33–4.01 Å (uncounted ones from 4.01); V has 5 Po at 2.68–2.78 Å; V–V contacts of 2.65–2.74 Å.
Volume 35.15 Å³/atom. Energy +25.2 meV/atom.
By those neighbours, the Sr polyhedra share corners, edges and faces with one another and form sheets; the V polyhedra share edges with one another and form chains. All the bonds between cations and anions together form a three-dimensional network.

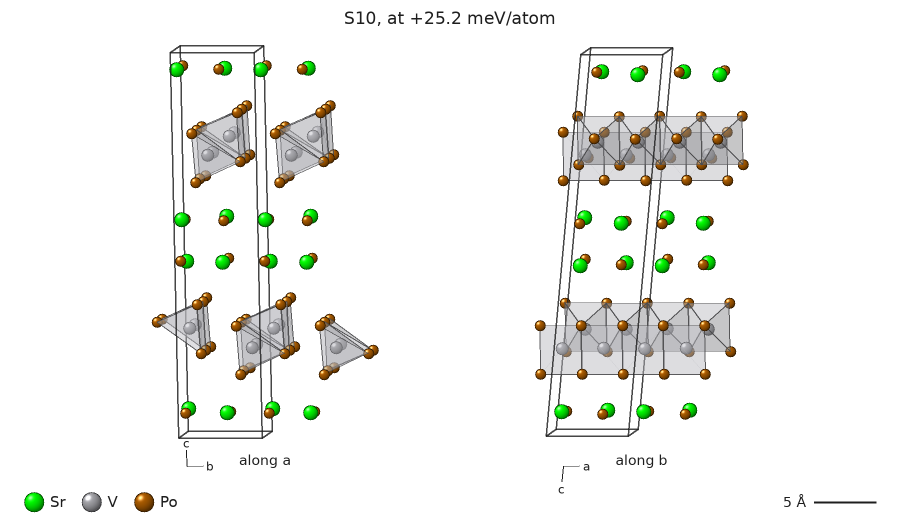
S10, at +25.2 meV/atom, seen along a (left) and along b (right), with its conventional cell outlined. Polyhedra are drawn round V, and the bonds of Sr are left out.

S11, with 60 atoms in the cell that was calculated:
P1; a 9.489, b 14.548, c 14.887, α 90.5, β 107.6, γ 90.0
Sr 0.189 0.193 0.108
Sr 0.683 0.193 0.111
Sr 0.335 0.817 0.938
Sr 0.516 0.822 0.271
Sr 0.497 0.198 0.768
Sr 0.012 0.201 0.777
Sr 0.670 0.824 0.604
Sr 0.853 0.824 0.943
Sr 0.846 0.193 0.438
Sr 0.347 0.193 0.444
Sr 0.006 0.821 0.266
Sr 0.184 0.822 0.606
V 0.939 0.458 0.076
V 0.128 0.423 0.948
V 0.726 0.587 0.186
V 0.469 0.594 0.682
V 0.316 0.424 0.608
V 0.546 0.425 0.603
V 0.038 0.588 0.859
V 0.815 0.591 0.341
V 0.651 0.422 0.275
V 0.875 0.422 0.261
V 0.387 0.593 0.527
V 0.107 0.572 0.022
Po 0.929 0.011 0.106
Po 0.763 0.006 0.273
Po 0.328 0.564 0.933
Po 0.517 0.585 0.282
Po 0.524 0.436 0.782
Po 0.647 0.427 0.087
Po 0.523 0.256 0.279
Po 0.328 0.276 0.936
Po 0.671 0.753 0.102
Po 0.182 0.749 0.104
Po 0.594 0.014 0.939
Po 0.429 0.007 0.105
Po 0.259 0.010 0.773
Po 0.093 0.012 0.939
Po 0.686 0.585 0.594
Po 0.810 0.585 0.940
Po 0.871 0.437 0.445
Po 0.976 0.439 0.757
Po 0.886 0.302 0.959
Po 0.675 0.260 0.605
Po 0.004 0.754 0.771
Po 0.513 0.756 0.774
Po 0.928 0.009 0.606
Po 0.761 0.015 0.775
Po 0.596 0.006 0.440
Po 0.427 0.009 0.606
Po 0.028 0.579 0.242
Po 0.170 0.582 0.615
Po 0.237 0.429 0.140
Po 0.335 0.433 0.428
Po 0.175 0.264 0.607
Po 0.013 0.258 0.272
Po 0.340 0.753 0.436
Po 0.856 0.751 0.436
Po 0.263 0.006 0.273
Po 0.095 0.007 0.439
Sr has 8 or 9 Po at 3.37–3.78 Å; V has 4 or 5 Po at 2.61–2.94 Å; V–V contacts of 2.19–2.91 Å.
Volume 32.65 Å³/atom. Energy +25.5 meV/atom.
By those neighbours, the Sr polyhedra share corners, edges and faces with one another and form sheets; the V polyhedra share corners and edges with one another and form isolated groups. All the bonds between cations and anions together form a three-dimensional network.

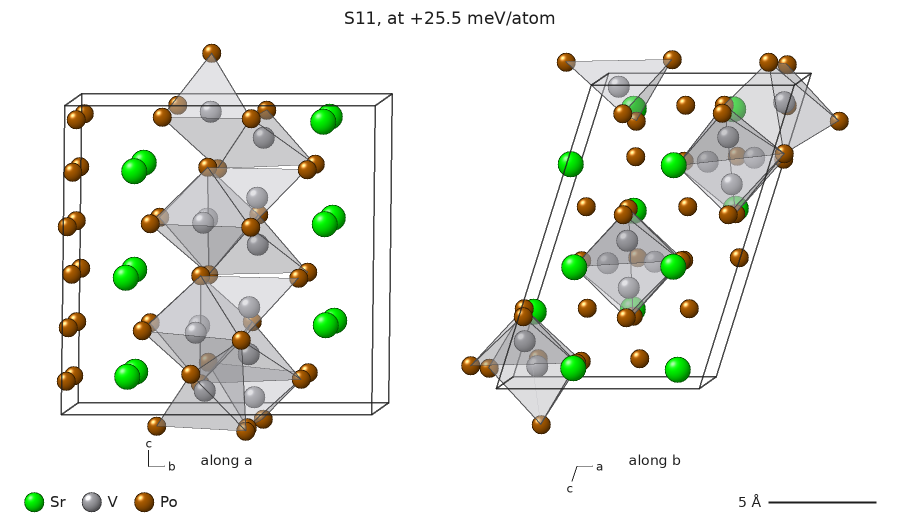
S11, at +25.5 meV/atom, seen along a (left) and along b (right), with its conventional cell outlined. Polyhedra are drawn round V, and the bonds of Sr are left out.

S12, with 20 atoms in the cell that was calculated:
P1; a 6.688, b 6.789, c 16.038, α 101.9, β 94.8, γ 90.1
Sr 0.068 0.571 0.896
Sr 0.616 0.691 0.132
Sr 0.568 0.077 0.911
Sr 0.110 0.171 0.120
V 0.244 0.152 0.470
V 0.514 0.434 0.562
V 0.749 0.155 0.472
V 0.014 0.433 0.563
Po 0.739 0.531 0.440
Po 0.469 0.964 0.343
Po 0.966 0.983 0.338
Po 0.113 0.668 0.114
Po 0.289 0.623 0.691
Po 0.520 0.060 0.594
Po 0.239 0.528 0.440
Po 0.573 0.581 0.917
Po 0.790 0.619 0.692
Po 0.021 0.060 0.595
Po 0.067 0.074 0.901
Po 0.612 0.190 0.127
Sr has 5 to 7 Po at 3.34–3.80 Å; V has 5 Po at 2.69–2.77 Å; V–V contacts of 2.69–2.73 Å.
Volume 35.49 Å³/atom. Energy +25.6 meV/atom.
By those neighbours, the Sr polyhedra share corners and edges with one another and form sheets; the V polyhedra share edges with one another and form chains. All the bonds between cations and anions together form a three-dimensional network.

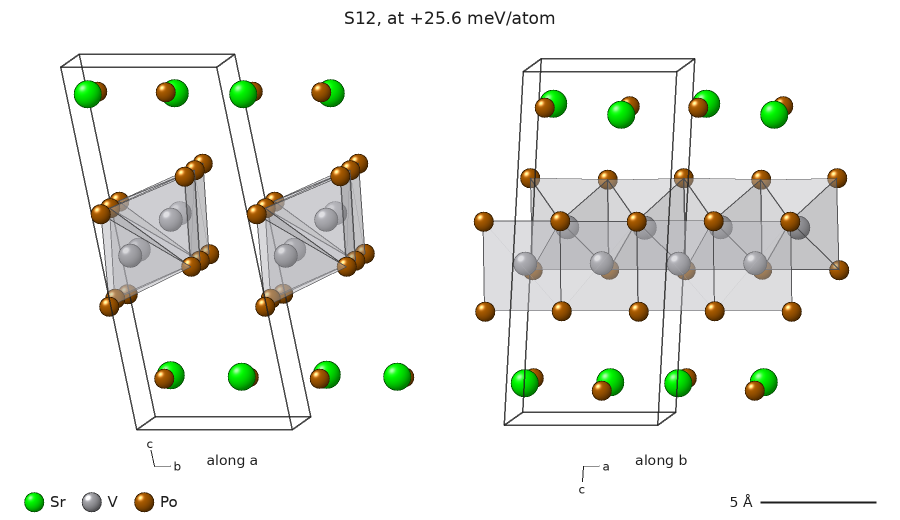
S12, at +25.6 meV/atom, seen along a (left) and along b (right), with its conventional cell outlined. Polyhedra are drawn round V, and the bonds of Sr are left out.

S13, with 40 atoms in the cell that was calculated:
P1; a 6.651, b 6.942, c 28.798, α 90.6, β 90.1, γ 90.2
Sr 0.032 0.497 0.439
Sr 0.896 0.732 0.070
Sr 0.528 0.990 0.437
Sr 0.399 0.232 0.064
Sr 0.897 0.227 0.948
Sr 0.025 0.011 0.559
Sr 0.395 0.725 0.951
Sr 0.538 0.488 0.557
V 0.903 0.485 0.255
V 0.530 0.237 0.252
V 0.904 0.987 0.255
V 0.528 0.735 0.252
V 0.981 0.768 0.758
V 0.513 0.758 0.757
V 0.854 0.471 0.738
V 0.674 0.047 0.739
Po 0.639 0.484 0.184
Po 0.141 0.734 0.201
Po 0.144 0.234 0.202
Po 0.899 0.232 0.066
Po 0.292 0.988 0.306
Po 0.795 0.740 0.323
Po 0.638 0.983 0.184
Po 0.028 0.999 0.441
Po 0.289 0.489 0.305
Po 0.794 0.238 0.323
Po 0.532 0.490 0.439
Po 0.394 0.732 0.068
Po 0.754 0.759 0.676
Po 0.259 0.011 0.709
Po 0.237 0.513 0.704
Po 0.039 0.514 0.556
Po 0.521 0.369 0.787
Po 0.992 0.416 0.824
Po 0.764 0.255 0.660
Po 0.893 0.727 0.954
Po 0.256 0.799 0.834
Po 0.749 0.935 0.827
Po 0.397 0.226 0.945
Po 0.524 0.985 0.553
Sr has 5 or 6 Po at 3.31–3.88 Å; V has 5 or 6 Po at 2.68–3.11 Å; V–V contacts of 2.30–2.87 Å; Po–Po contacts of 3.20–3.23 Å.
Volume 33.24 Å³/atom. Energy +26.2 meV/atom.
By those neighbours, the Sr polyhedra share corners, edges and faces with one another and form sheets; the V polyhedra share corners, edges and faces with one another and form sheets. All the bonds between cations and anions together form sheets.

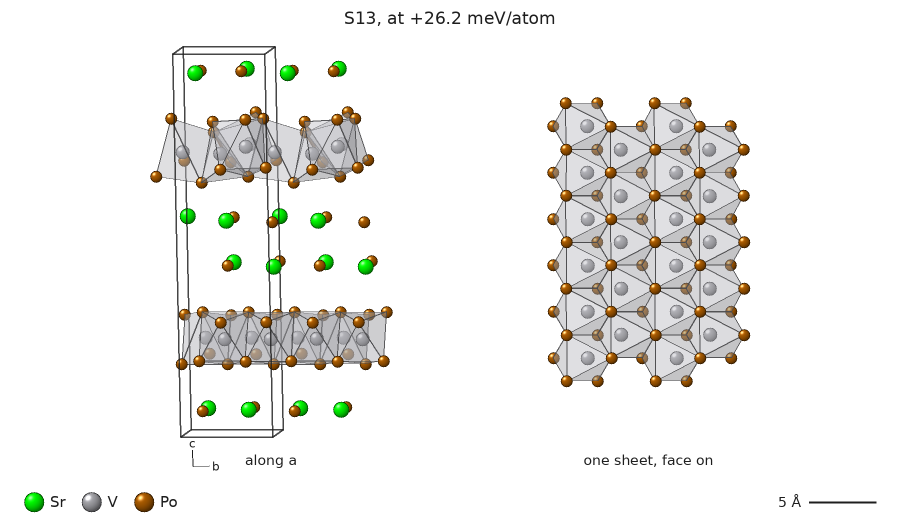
S13, at +26.2 meV/atom, seen along a (left) and as one sheet, face on (right), with its conventional cell outlined. Polyhedra are drawn round V, and the bonds of Sr are left out.

S14, with 20 atoms in the cell that was calculated:
P1; a 6.688, b 6.799, c 15.748, α 100.5, β 95.8, γ 90.4
Sr 0.678 0.946 0.886
Sr 0.233 0.048 0.118
Sr 0.179 0.461 0.892
Sr 0.737 0.552 0.118
V 0.284 0.135 0.459
V 0.563 0.407 0.552
V 0.785 0.138 0.460
V 0.060 0.410 0.552
Po 0.780 0.511 0.427
Po 0.503 0.963 0.327
Po 0.004 0.957 0.328
Po 0.729 0.047 0.103
Po 0.343 0.580 0.684
Po 0.562 0.031 0.584
Po 0.281 0.511 0.427
Po 0.180 0.964 0.896
Po 0.841 0.592 0.682
Po 0.062 0.033 0.584
Po 0.682 0.452 0.901
Po 0.236 0.545 0.115
Sr has 5 to 7 Po at 3.34–3.93 Å; V has 5 Po at 2.68–2.78 Å; V–V contacts of 2.68–2.74 Å.
Volume 35.02 Å³/atom. Energy +26.3 meV/atom.
By those neighbours, the Sr polyhedra share corners and edges with one another and form sheets; the V polyhedra share edges with one another and form chains. All the bonds between cations and anions together form a three-dimensional network.

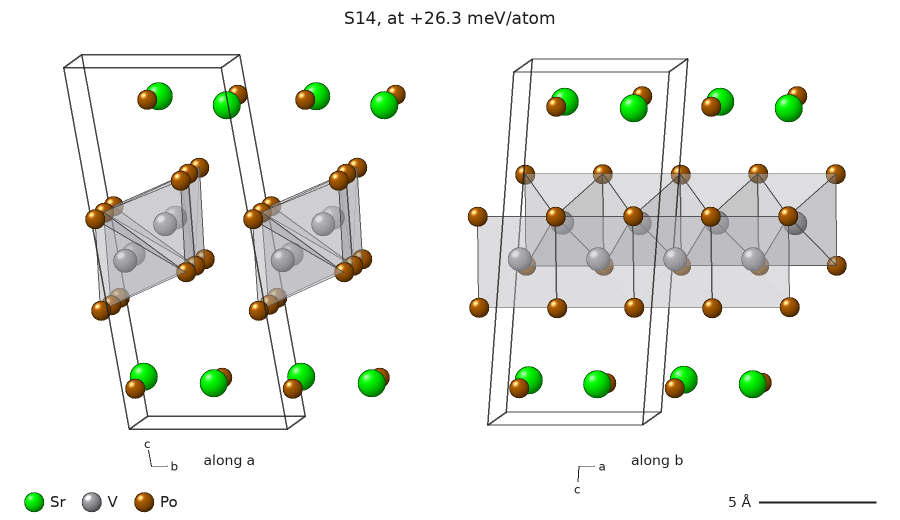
S14, at +26.3 meV/atom, seen along a (left) and along b (right), with its conventional cell outlined. Polyhedra are drawn round V, and the bonds of Sr are left out.

S15, with 40 atoms in the cell that was calculated:
P1; a 6.680, b 14.025, c 14.204, α 96.8, β 95.0, γ 91.2
Sr 0.540 0.601 0.628
Sr 0.497 0.820 0.385
Sr 0.043 0.852 0.634
Sr 0.995 0.571 0.384
Sr 0.550 0.102 0.639
Sr 0.504 0.322 0.389
Sr 0.052 0.353 0.638
Sr 0.000 0.071 0.394
V 0.537 0.541 0.008
V 0.919 0.657 0.004
V 0.553 0.778 0.010
V 0.934 0.902 0.005
V 0.572 0.027 0.021
V 0.952 0.127 0.014
V 0.718 0.241 0.038
V 0.922 0.421 0.001
Po 0.176 0.549 0.117
Po 0.704 0.911 0.152
Po 0.686 0.671 0.151
Po 0.495 0.570 0.389
Po 0.790 0.762 0.865
Po 0.302 0.897 0.905
Po 0.192 0.790 0.113
Po 0.540 0.850 0.624
Po 0.767 0.517 0.862
Po 0.279 0.646 0.897
Po 0.040 0.601 0.625
Po 0.999 0.822 0.394
Po 0.206 0.031 0.129
Po 0.653 0.419 0.138
Po 0.712 0.148 0.188
Po 0.499 0.071 0.401
Po 0.833 0.258 0.868
Po 0.271 0.408 0.892
Po 0.120 0.297 0.113
Po 0.549 0.350 0.626
Po 0.792 0.008 0.866
Po 0.349 0.171 0.944
Po 0.051 0.102 0.634
Po 0.006 0.324 0.393
Sr has 5 or 6 Po at 3.33–3.90 Å; V has 5 or 6 Po at 2.62–3.05 Å; V–V contacts of 2.27–2.89 Å.
Volume 32.89 Å³/atom. Energy +26.6 meV/atom.
By those neighbours, the Sr polyhedra share corners, edges and faces with one another and form sheets; the V polyhedra share corners, edges and faces with one another and form sheets. All the bonds between cations and anions together form a three-dimensional network.

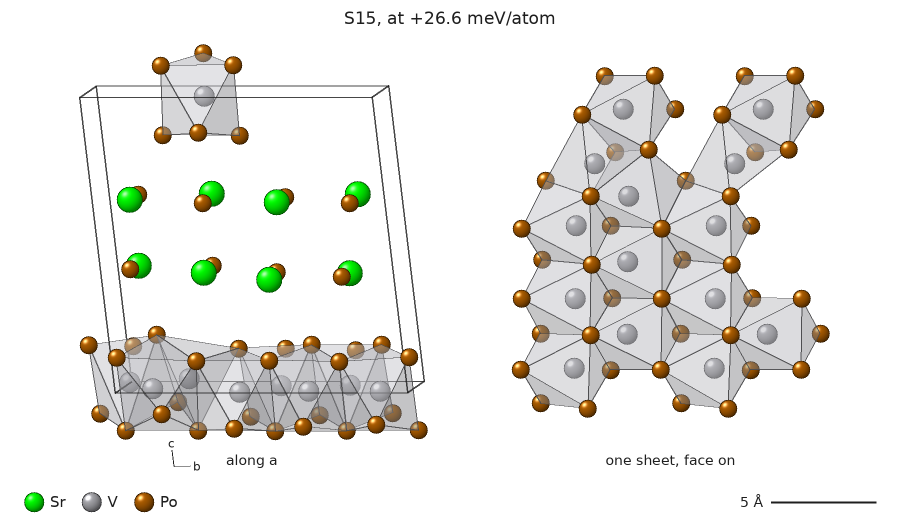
S15, at +26.6 meV/atom, seen along a (left) and as one sheet, face on (right), with its conventional cell outlined. Polyhedra are drawn round V, and the bonds of Sr are left out.

S16, with 20 atoms in the cell that was calculated:
P1; a 6.678, b 6.784, c 15.693, α 79.8, β 84.3, γ 89.7
Sr 0.603 0.941 0.096
Sr 0.153 0.014 0.877
Sr 0.108 0.416 0.113
Sr 0.670 0.498 0.876
V 0.292 0.355 0.541
V 0.559 0.161 0.449
V 0.789 0.354 0.539
V 0.058 0.159 0.446
Po 0.782 0.951 0.573
Po 0.511 0.429 0.669
Po 0.006 0.407 0.673
Po 0.658 0.992 0.877
Po 0.337 0.094 0.315
Po 0.569 0.566 0.414
Po 0.281 0.949 0.571
Po 0.102 0.919 0.096
Po 0.838 0.098 0.315
Po 0.066 0.565 0.416
Po 0.611 0.442 0.096
Po 0.165 0.506 0.896
Sr has 5 to 7 Po at 3.31–4.00 Å (uncounted ones from 3.98); V has 5 Po at 2.69–2.79 Å; V–V contacts of 2.68–2.75 Å.
Volume 34.82 Å³/atom. Energy +27.2 meV/atom.
By those neighbours, the Sr polyhedra share corners, edges and faces with one another and form sheets; the V polyhedra share edges with one another and form chains. All the bonds between cations and anions together form a three-dimensional network.

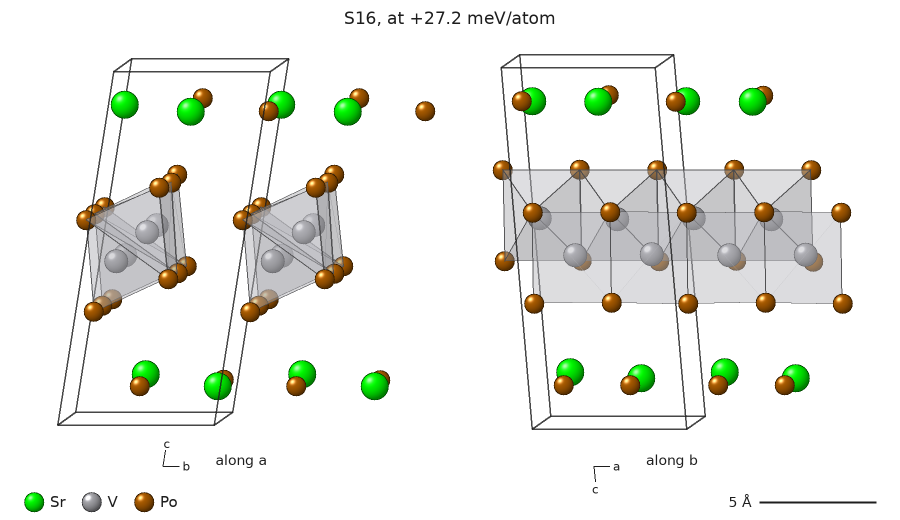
S16, at +27.2 meV/atom, seen along a (left) and along b (right), with its conventional cell outlined. Polyhedra are drawn round V, and the bonds of Sr are left out.

S17, with 20 atoms in the cell that was calculated:
P1; a 6.677, b 6.790, c 16.108, α 101.7, β 93.7, γ 90.3
Sr 0.066 0.588 0.896
Sr 0.600 0.703 0.129
Sr 0.566 0.096 0.909
Sr 0.095 0.182 0.115
V 0.252 0.144 0.472
V 0.519 0.423 0.564
V 0.754 0.147 0.473
V 0.020 0.421 0.564
Po 0.751 0.523 0.443
Po 0.482 0.957 0.345
Po 0.980 0.981 0.340
Po 0.099 0.680 0.112
Po 0.288 0.612 0.691
Po 0.522 0.049 0.596
Po 0.251 0.519 0.442
Po 0.568 0.596 0.916
Po 0.791 0.608 0.692
Po 0.022 0.047 0.595
Po 0.064 0.089 0.897
Po 0.596 0.201 0.123
Sr has 5 to 7 Po at 3.34–3.74 Å; V has 5 Po at 2.69–2.77 Å; V–V contacts of 2.70–2.73 Å.
Volume 35.68 Å³/atom. Energy +27.3 meV/atom.
By those neighbours, the Sr polyhedra share corners and edges with one another and form sheets; the V polyhedra share edges with one another and form chains. All the bonds between cations and anions together form a three-dimensional network.

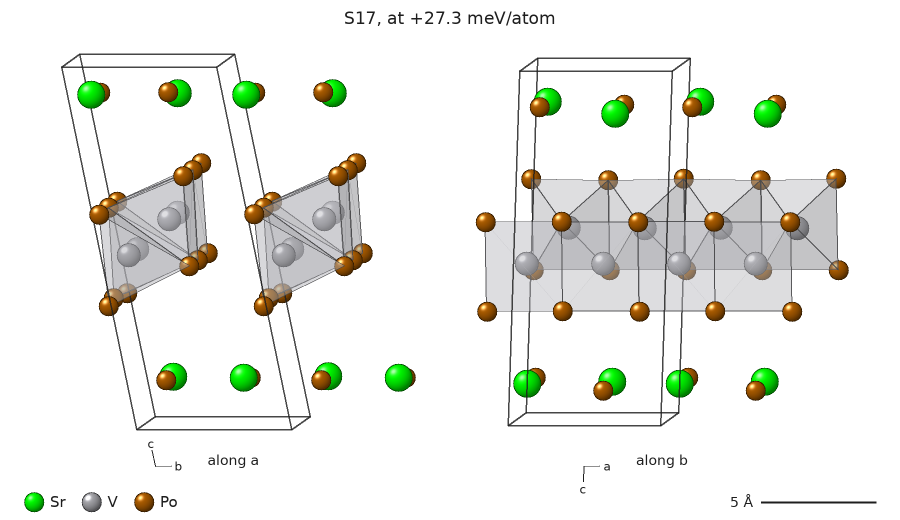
S17, at +27.3 meV/atom, seen along a (left) and along b (right), with its conventional cell outlined. Polyhedra are drawn round V, and the bonds of Sr are left out.

S18, with 60 atoms in the cell that was calculated:
P1; a 6.763, b 15.024, c 20.722, α 109.5, β 90.4, γ 98.5
Sr 0.948 0.366 0.372
Sr 0.537 0.620 0.440
Sr 0.038 0.641 0.280
Sr 0.469 0.390 0.216
Sr 0.952 0.375 0.712
Sr 0.538 0.623 0.772
Sr 0.038 0.617 0.603
Sr 0.454 0.371 0.543
Sr 0.959 0.387 0.048
Sr 0.541 0.625 0.106
Sr 0.043 0.628 0.936
Sr 0.455 0.378 0.880
V 0.293 0.003 0.393
V 0.981 0.000 0.172
V 0.313 0.002 0.549
V 0.100 0.851 0.141
V 0.316 0.999 0.714
V 0.689 0.010 0.633
V 0.319 0.997 0.875
V 0.688 0.007 0.470
V 0.292 0.991 0.060
V 0.697 0.000 0.958
V 0.312 0.007 0.194
V 0.694 0.005 0.798
Po 0.897 0.894 0.525
Po 0.460 0.856 0.091
Po 0.189 0.156 0.155
Po 0.387 0.861 0.431
Po 0.695 0.127 0.246
Po 0.381 0.862 0.596
Po 0.899 0.887 0.368
Po 0.656 0.119 0.085
Po 0.033 0.614 0.438
Po 0.453 0.381 0.379
Po 0.967 0.401 0.215
Po 0.534 0.628 0.274
Po 0.899 0.892 0.853
Po 0.624 0.149 0.582
Po 0.104 0.115 0.494
Po 0.386 0.857 0.761
Po 0.110 0.111 0.659
Po 0.377 0.862 0.929
Po 0.896 0.897 0.688
Po 0.629 0.130 0.404
Po 0.034 0.616 0.769
Po 0.452 0.383 0.715
Po 0.957 0.378 0.545
Po 0.538 0.614 0.605
Po 0.153 0.107 0.315
Po 0.627 0.143 0.918
Po 0.114 0.112 0.824
Po 0.775 0.857 0.217
Po 0.110 0.101 0.986
Po 0.316 0.872 0.263
Po 0.917 0.883 0.029
Po 0.625 0.146 0.751
Po 0.044 0.638 0.104
Po 0.458 0.386 0.049
Po 0.960 0.387 0.884
Po 0.541 0.618 0.937
Sr has 5 to 7 Po at 3.32–4.01 Å (uncounted ones from 4.05); V has 5 or 6 Po at 2.65–3.15 Å; V–V contacts of 2.26–2.72 Å; Po–Po contacts of 3.10–3.23 Å.
Volume 32.66 Å³/atom. Energy +27.6 meV/atom.
By those neighbours, the Sr polyhedra share corners, edges and faces with one another and form sheets; the V polyhedra share corners and edges with one another and form sheets. All the bonds between cations and anions together form a three-dimensional network.

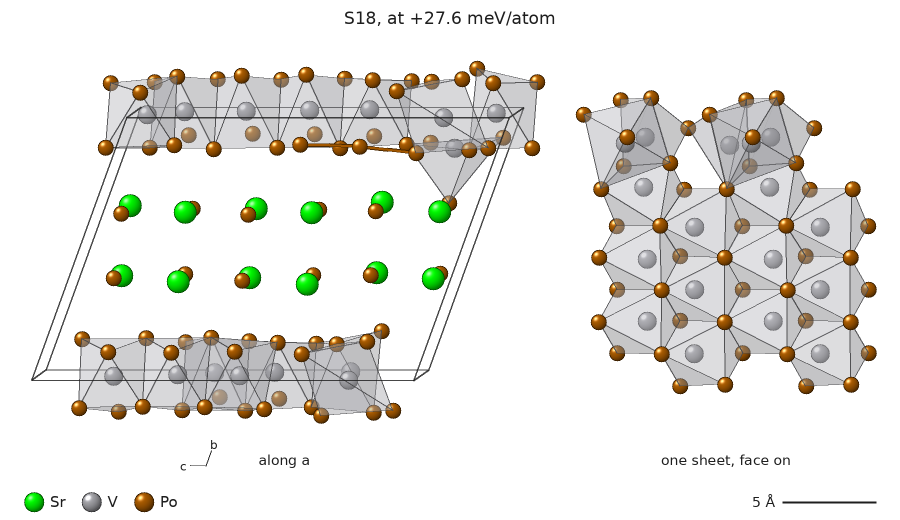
S18, at +27.6 meV/atom, seen along a (left) and as one sheet, face on (right), with its conventional cell outlined. Polyhedra are drawn round V, and the bonds of Sr are left out.

S19, with 20 atoms in the cell that was calculated:
P1; a 6.672, b 6.788, c 16.051, α 101.8, β 92.2, γ 90.1
Sr 0.737 0.929 0.879
Sr 0.259 0.039 0.111
Sr 0.242 0.446 0.888
Sr 0.759 0.540 0.099
V 0.280 0.130 0.442
V 0.542 0.405 0.534
V 0.780 0.130 0.443
V 0.040 0.406 0.535
Po 0.779 0.503 0.410
Po 0.518 0.948 0.313
Po 0.019 0.947 0.313
Po 0.757 0.038 0.093
Po 0.303 0.570 0.667
Po 0.541 0.029 0.565
Po 0.279 0.507 0.413
Po 0.237 0.948 0.893
Po 0.802 0.603 0.660
Po 0.041 0.030 0.565
Po 0.741 0.431 0.885
Po 0.259 0.535 0.106
Sr has 5 to 7 Po at 3.33–3.85 Å; V has 5 Po at 2.69–2.78 Å; V–V contacts of 2.68–2.72 Å.
Volume 35.55 Å³/atom. Energy +27.8 meV/atom.
By those neighbours, the Sr polyhedra share corners and edges with one another and form sheets; the V polyhedra share edges with one another and form chains. All the bonds between cations and anions together form a three-dimensional network.

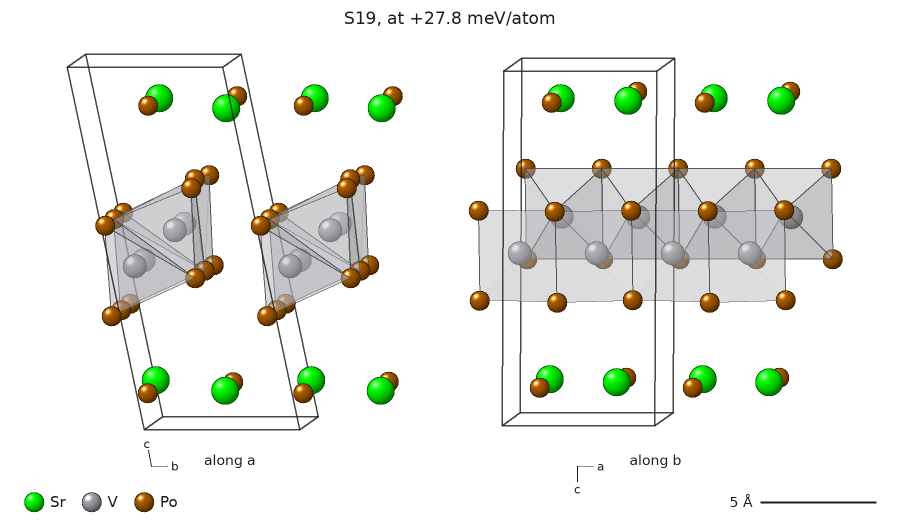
S19, at +27.8 meV/atom, seen along a (left) and along b (right), with its conventional cell outlined. Polyhedra are drawn round V, and the bonds of Sr are left out.

S20, with 20 atoms in the cell that was calculated:
P1; a 6.676, b 6.834, c 15.881, α 77.7, β 88.0, γ 89.7
Sr 0.746 0.946 0.108
Sr 0.263 0.060 0.875
Sr 0.249 0.440 0.103
Sr 0.764 0.540 0.883
V 0.274 0.333 0.545
V 0.538 0.146 0.453
V 0.777 0.333 0.543
V 0.037 0.145 0.453
Po 0.777 0.931 0.579
Po 0.517 0.397 0.673
Po 0.016 0.396 0.674
Po 0.762 0.036 0.892
Po 0.300 0.101 0.320
Po 0.533 0.548 0.420
Po 0.277 0.930 0.577
Po 0.245 0.942 0.095
Po 0.798 0.064 0.328
Po 0.034 0.548 0.418
Po 0.748 0.449 0.102
Po 0.263 0.557 0.886
Sr has 6 or 7 Po at 3.33–3.98 Å (uncounted ones from 4.07); V has 5 Po at 2.69–2.78 Å; V–V contacts of 2.67–2.73 Å.
Volume 35.38 Å³/atom. Energy +27.9 meV/atom.

S21, with 60 atoms in the cell that was calculated:
P1; a 6.721, b 16.691, c 19.296, α 69.8, β 81.4, γ 80.3
Sr 0.032 0.504 0.876
Sr 0.430 0.658 0.976
Sr 0.929 0.491 0.136
Sr 0.530 0.339 0.048
Sr 0.011 0.857 0.554
Sr 0.423 0.015 0.656
Sr 0.932 0.824 0.808
Sr 0.532 0.667 0.720
Sr 0.028 0.184 0.218
Sr 0.429 0.325 0.307
Sr 0.926 0.173 0.480
Sr 0.528 0.025 0.388
V 0.599 0.704 0.381
V 0.293 0.306 0.719
V 0.694 0.863 0.111
V 0.292 0.130 0.885
V 0.671 0.042 0.959
V 0.316 0.634 0.389
V 0.670 0.215 0.800
V 0.294 0.479 0.549
V 0.672 0.390 0.631
V 0.298 0.960 0.035
V 0.674 0.550 0.472
V 0.481 0.745 0.260
Po 0.112 0.811 0.064
Po 0.342 0.296 0.858
Po 0.860 0.191 0.927
Po 0.650 0.698 0.136
Po 0.863 0.363 0.759
Po 0.617 0.877 0.975
Po 0.168 0.665 0.247
Po 0.349 0.120 0.025
Po 0.941 0.648 0.965
Po 0.528 0.509 0.885
Po 0.027 0.343 0.049
Po 0.428 0.485 0.141
Po 0.098 0.156 0.756
Po 0.352 0.645 0.525
Po 0.860 0.544 0.590
Po 0.611 0.052 0.820
Po 0.098 0.497 0.425
Po 0.617 0.224 0.660
Po 0.092 0.984 0.912
Po 0.345 0.472 0.689
Po 0.938 0.998 0.644
Po 0.754 0.807 0.440
Po 0.023 0.683 0.715
Po 0.496 0.855 0.570
Po 0.434 0.822 0.802
Po 0.361 0.927 0.179
Po 0.833 0.812 0.253
Po 0.613 0.390 0.493
Po 0.872 0.010 0.087
Po 0.662 0.568 0.324
Po 0.097 0.330 0.593
Po 0.237 0.811 0.359
Po 0.926 0.332 0.308
Po 0.532 0.176 0.217
Po 0.026 0.032 0.390
Po 0.429 0.167 0.481
Sr has 5 to 8 Po at 3.31–3.96 Å (uncounted ones from 4.04); V has 5 or 6 Po at 2.66–3.03 Å; V–V contacts of 2.36–2.75 Å; Po–Po contacts of 3.06–3.09 Å.
Volume 33.22 Å³/atom. Energy +27.9 meV/atom.

S22, with 20 atoms in the cell that was calculated:
P1; a 6.684, b 6.800, c 15.648, α 99.0, β 94.5, γ 90.0
Sr 0.700 0.961 0.889
Sr 0.241 0.052 0.119
Sr 0.197 0.475 0.902
Sr 0.743 0.577 0.131
V 0.287 0.105 0.460
V 0.561 0.371 0.554
V 0.788 0.109 0.461
V 0.056 0.372 0.554
Po 0.785 0.485 0.428
Po 0.516 0.943 0.329
Po 0.015 0.939 0.329
Po 0.739 0.061 0.106
Po 0.333 0.525 0.687
Po 0.560 0.991 0.584
Po 0.285 0.483 0.429
Po 0.199 0.974 0.894
Po 0.834 0.552 0.684
Po 0.061 0.994 0.585
Po 0.700 0.472 0.913
Po 0.242 0.550 0.124
Sr has 5 to 7 Po at 3.33–3.96 Å (uncounted ones from 4.05); V has 5 Po at 2.68–2.78 Å; V–V contacts of 2.67–2.75 Å.
Volume 35.01 Å³/atom. Energy +28.4 meV/atom.

S23, with 40 atoms in the cell that was calculated:
P1; a 6.680, b 13.968, c 14.548, α 98.4, β 92.5, γ 91.6
Sr 0.535 0.613 0.620
Sr 0.515 0.828 0.394
Sr 0.039 0.863 0.624
Sr 0.012 0.577 0.385
Sr 0.547 0.115 0.630
Sr 0.517 0.329 0.383
Sr 0.041 0.363 0.628
Sr 0.018 0.080 0.391
V 0.506 0.535 0.990
V 0.891 0.655 0.994
V 0.533 0.775 0.012
V 0.917 0.896 0.018
V 0.550 0.018 0.038
V 0.952 0.110 0.050
V 0.711 0.213 0.003
V 0.886 0.409 0.973
Po 0.136 0.540 0.096
Po 0.674 0.902 0.160
Po 0.649 0.656 0.138
Po 0.511 0.578 0.385
Po 0.777 0.770 0.867
Po 0.286 0.893 0.916
Po 0.162 0.778 0.113
Po 0.540 0.864 0.631
Po 0.754 0.522 0.849
Po 0.264 0.646 0.891
Po 0.035 0.614 0.621
Po 0.014 0.827 0.389
Po 0.193 0.016 0.156
Po 0.606 0.397 0.101
Po 0.674 0.161 0.178
Po 0.519 0.078 0.401
Po 0.763 0.264 0.837
Po 0.249 0.401 0.872
Po 0.090 0.294 0.087
Po 0.539 0.364 0.613
Po 0.792 0.019 0.890
Po 0.317 0.148 0.945
Po 0.048 0.111 0.627
Po 0.019 0.330 0.387
Sr has 5 or 6 Po at 3.30–3.97 Å (uncounted ones from 4.02); V has 5 or 6 Po at 2.64–3.03 Å; V–V contacts of 2.35 Å; Po–Po contacts of 3.15 Å.
Volume 33.52 Å³/atom. Energy +28.5 meV/atom.

S24, with 40 atoms in the cell that was calculated:
P1; a 6.801, b 6.806, c 28.906, α 94.8, β 94.0, γ 90.9
Sr 0.990 0.444 0.563
Sr 0.942 0.340 0.935
Sr 0.489 0.945 0.560
Sr 0.448 0.836 0.933
Sr 0.985 0.882 0.053
Sr 0.955 0.901 0.445
Sr 0.474 0.375 0.051
Sr 0.456 0.405 0.444
V 0.903 0.518 0.747
V 0.533 0.768 0.750
V 0.904 0.016 0.747
V 0.532 0.270 0.750
V 0.021 0.086 0.241
V 0.430 0.222 0.243
V 0.774 0.428 0.258
V 0.704 0.932 0.254
Po 0.665 0.543 0.818
Po 0.160 0.287 0.801
Po 0.164 0.787 0.801
Po 0.950 0.841 0.936
Po 0.274 0.999 0.696
Po 0.771 0.240 0.679
Po 0.664 0.046 0.818
Po 0.991 0.944 0.562
Po 0.271 0.499 0.696
Po 0.769 0.743 0.679
Po 0.490 0.445 0.561
Po 0.441 0.337 0.935
Po 0.657 0.228 0.327
Po 0.305 0.886 0.287
Po 0.159 0.379 0.304
Po 0.959 0.402 0.446
Po 0.458 0.602 0.209
Po 0.953 0.687 0.202
Po 0.797 0.730 0.329
Po 0.974 0.384 0.053
Po 0.212 0.118 0.163
Po 0.718 0.167 0.178
Po 0.486 0.875 0.051
Po 0.452 0.905 0.442
Sr has 5 or 6 Po at 3.34–3.82 Å; V has 5 or 6 Po at 2.68–3.02 Å; V–V contacts of 2.45–2.76 Å; Po–Po contacts of 3.11 Å.
Volume 33.25 Å³/atom. Energy +28.5 meV/atom.

S25, with 20 atoms in the cell that was calculated:
P1; a 6.662, b 6.791, c 16.105, α 100.0, β 94.5, γ 90.1
Sr 0.739 0.914 0.911
Sr 0.277 0.019 0.139
Sr 0.240 0.429 0.916
Sr 0.781 0.519 0.130
V 0.269 0.150 0.478
V 0.538 0.420 0.568
V 0.771 0.152 0.479
V 0.036 0.424 0.568
Po 0.762 0.529 0.446
Po 0.495 0.976 0.350
Po 0.996 0.967 0.352
Po 0.775 0.017 0.124
Po 0.316 0.582 0.700
Po 0.543 0.045 0.601
Po 0.263 0.525 0.447
Po 0.240 0.933 0.923
Po 0.814 0.604 0.695
Po 0.044 0.050 0.602
Po 0.741 0.417 0.918
Po 0.281 0.517 0.134
Sr has 5 or 6 Po at 3.33–3.87 Å; V has 5 Po at 2.68–2.77 Å; V–V contacts of 2.69–2.72 Å.
Volume 35.76 Å³/atom. Energy +28.6 meV/atom.

S26, with 60 atoms in the cell that was calculated:
P1; a 9.364, b 14.641, c 14.926, α 90.0, β 72.7, γ 89.4
Sr 0.265 0.823 0.989
Sr 0.783 0.821 0.989
Sr 0.100 0.179 0.824
Sr 0.917 0.195 0.162
Sr 0.933 0.810 0.657
Sr 0.440 0.809 0.652
Sr 0.764 0.201 0.493
Sr 0.593 0.191 0.830
Sr 0.597 0.808 0.337
Sr 0.080 0.811 0.335
Sr 0.434 0.177 0.159
Sr 0.256 0.193 0.495
V 0.519 0.562 0.018
V 0.430 0.583 0.836
V 0.686 0.442 0.066
V 0.974 0.430 0.582
V 0.017 0.574 0.499
V 0.190 0.577 0.830
V 0.386 0.423 0.774
V 0.616 0.425 0.228
V 0.706 0.594 0.148
V 0.453 0.561 0.194
V 0.055 0.431 0.408
V 0.309 0.426 0.938
Po 0.518 0.999 0.991
Po 0.679 0.998 0.162
Po 0.087 0.407 0.854
Po 0.909 0.447 0.161
Po 0.958 0.570 0.695
Po 0.829 0.590 0.958
Po 0.907 0.741 0.168
Po 0.115 0.761 0.821
Po 0.756 0.259 0.998
Po 0.258 0.243 0.991
Po 0.848 0.002 0.824
Po 0.013 0.005 0.996
Po 0.183 0.002 0.657
Po 0.355 0.001 0.822
Po 0.766 0.458 0.495
Po 0.615 0.438 0.853
Po 0.565 0.571 0.343
Po 0.409 0.568 0.659
Po 0.591 0.740 0.830
Po 0.781 0.726 0.498
Po 0.436 0.270 0.664
Po 0.927 0.263 0.664
Po 0.516 0.004 0.493
Po 0.683 0.003 0.658
Po 0.844 0.005 0.329
Po 0.012 0.006 0.493
Po 0.383 0.406 0.127
Po 0.264 0.441 0.494
Po 0.214 0.593 0.012
Po 0.140 0.577 0.297
Po 0.246 0.734 0.494
Po 0.467 0.736 0.136
Po 0.093 0.262 0.324
Po 0.583 0.263 0.327
Po 0.179 0.997 0.162
Po 0.348 0.994 0.324
Sr has 8 or 9 Po at 3.34–3.82 Å; V has 4 to 6 Po at 2.64–3.18 Å; V–V contacts of 2.28–2.85 Å.
Volume 32.56 Å³/atom. Energy +28.8 meV/atom.
By those neighbours, the Sr polyhedra share corners, edges and faces with one another and form sheets; the V polyhedra share corners, edges and faces with one another and form isolated groups. All the bonds between cations and anions together form a three-dimensional network.

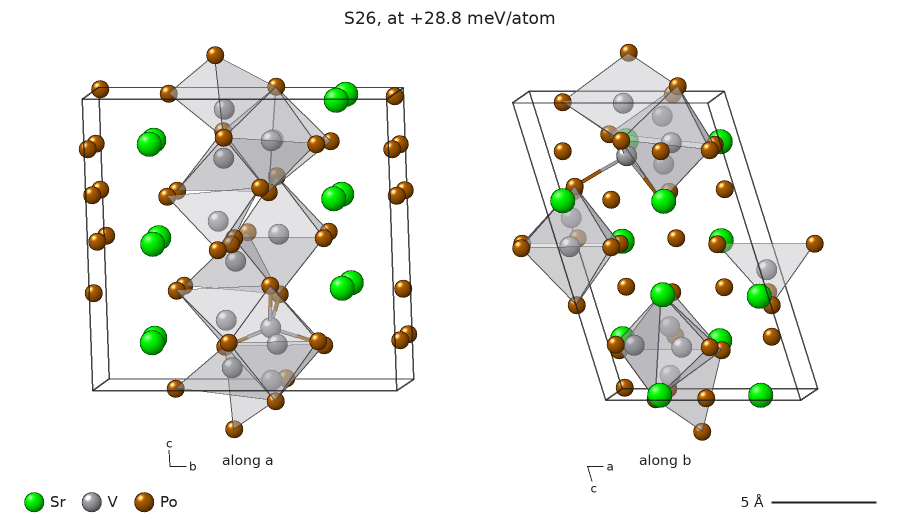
S26, at +28.8 meV/atom, seen along a (left) and along b (right), with its conventional cell outlined. Polyhedra are drawn round V where four to nine neighbours enclose it, and the bonds of Sr are left out.

S27, with 20 atoms in the cell that was calculated:
P1; a 6.863, b 7.032, c 14.356, α 75.9, β 89.0, γ 87.3
Sr 0.761 0.051 0.893
Sr 0.257 0.933 0.135
Sr 0.262 0.562 0.871
Sr 0.755 0.429 0.143
V 0.757 0.648 0.699
V 0.816 0.879 0.508
V 0.696 0.609 0.507
V 0.757 0.827 0.343
Po 0.588 0.170 0.372
Po 0.581 0.316 0.672
Po 0.403 0.640 0.368
Po 0.757 0.931 0.137
Po 0.448 0.842 0.608
Po 0.064 0.547 0.605
Po 0.112 0.988 0.369
Po 0.260 0.049 0.897
Po 0.934 0.010 0.671
Po 0.926 0.457 0.370
Po 0.762 0.551 0.893
Po 0.257 0.443 0.112
Sr has 5 or 7 Po at 3.31–3.62 Å; V has 5 Po at 2.64–2.91 Å; V–V contacts of 2.11–2.87 Å; Po–Po contacts of 3.09–3.17 Å.
Volume 33.57 Å³/atom. Energy +28.9 meV/atom.

S28, with 60 atoms in the cell that was calculated:
P1; a 6.601, b 15.743, c 20.203, α 106.4, β 93.9, γ 93.5
Sr 0.402 0.387 0.952
Sr 0.946 0.619 0.007
Sr 0.443 0.602 0.169
Sr 0.899 0.369 0.113
Sr 0.411 0.414 0.625
Sr 0.955 0.687 0.674
Sr 0.444 0.601 0.825
Sr 0.884 0.327 0.781
Sr 0.400 0.360 0.280
Sr 0.941 0.581 0.336
Sr 0.442 0.589 0.498
Sr 0.901 0.310 0.428
V 0.846 0.972 0.276
V 0.298 0.017 0.656
V 0.793 0.990 0.101
V 0.346 0.010 0.841
V 0.741 0.005 0.929
V 0.494 0.965 0.354
V 0.695 0.005 0.744
V 0.367 0.021 0.499
V 0.639 0.017 0.576
V 0.391 0.005 0.016
V 0.769 0.965 0.430
V 0.442 0.986 0.190
Po 0.161 0.894 0.075
Po 0.449 0.136 0.779
Po 0.971 0.105 0.860
Po 0.688 0.854 0.152
Po 0.924 0.116 0.681
Po 0.631 0.870 0.981
Po 0.215 0.868 0.246
Po 0.497 0.139 0.959
Po 0.445 0.613 0.001
Po 0.902 0.391 0.953
Po 0.400 0.375 0.116
Po 0.942 0.600 0.171
Po 0.071 0.915 0.722
Po 0.395 0.375 0.784
Po 0.684 0.131 0.483
Po 0.592 0.879 0.808
Po 0.121 0.059 0.395
Po 0.538 0.878 0.628
Po 0.105 0.916 0.906
Po 0.379 0.162 0.612
Po 0.931 0.526 0.522
Po 0.404 0.352 0.446
Po 0.925 0.513 0.736
Po 0.447 0.643 0.670
Po 0.971 0.693 0.856
Po 0.547 0.123 0.136
Po 0.073 0.080 0.216
Po 0.457 0.855 0.450
Po 0.021 0.103 0.042
Po 0.761 0.824 0.317
Po 0.014 0.933 0.536
Po 0.599 0.109 0.308
Po 0.442 0.587 0.333
Po 0.898 0.355 0.276
Po 0.897 0.331 0.606
Po 0.978 0.715 0.507
Sr has 5 to 7 Po at 3.30–3.92 Å (uncounted ones from 4.02); V has 5 or 6 Po at 2.64–3.25 Å; V–V contacts of 2.31–2.86 Å; Po–Po contacts of 3.07–3.15 Å.
Volume 33.38 Å³/atom. Energy +28.9 meV/atom.

The lowest state's formation energy from the elements is -0.679 eV per atom. It lies at +30.5 meV/atom against the lowest mixture of the competing phases that were tried. At 0 K in this potential, SrVPo3 is unstable against decomposition into Po, SrPo and V. In this potential, at 100, 200, 300, 450, 600, 750 and 900 K SrVPo3 is unstable, and would split into Po, SrPo and V.
